# Local structure and the atoms' vibrations: Ce2Zn3Te4F6, polymorph S1

The nominal charges in Ce2Zn3Te4F6 are Ce +4, Zn +2, Te -2 and F -1.

The phonons here are calculated in the learned interatomic potential that was used for the structure search.

Total scattering and X-ray absorption fine structure see distances between atoms, blurred by vibration. Neighbours tend to move together, so the blur is less than their separate motions would give. For two atoms joined by the unit vector d, the mean square relative displacement is σ² = d·U₁·d + d·U₂·d − 2⟨(d·u₁)(d·u₂)⟩, where U is an atom's own mean square displacement and the last term is summed over all the phonons with their phases.

## Polymorph S1

The phonons are the learned potential's, from a supercell of 1860 atoms and a mesh of 10×6×6 wave vectors. Distances are those of its static structure, with no thermal expansion.

### Near contacts

Each row is a set of contacts that symmetry makes equal, in the first shell of its two elements. Two elements are listed if their shortest distance is within 1.25 times the larger of their nearest-neighbour distances. A shell ends at the widest gap in their distances that begins within 1.35 times the shortest. σ² is in Å². The last column is the share of the two atoms' separate motion at 300 K that their moving together removes.

| Pair | Length (Å) | In the primitive cell | σ² at 20 K | σ² at 100 K | σ² at 200 K | σ² at 300 K | σ² at 450 K | σ² at 600 K | Correlation |
| --- | --- | --- | --- | --- | --- | --- | --- | --- | --- |
| F–F | 2.592 | 2 | 0.0056 | 0.0059 | 0.0073 | 0.0094 | 0.0130 | 0.0168 | 59% |
| F–F | 2.635 | 2 | 0.0059 | 0.0063 | 0.0080 | 0.0104 | 0.0145 | 0.0188 | 59% |
| F–F | 2.637 | 2 | 0.0053 | 0.0056 | 0.0069 | 0.0088 | 0.0120 | 0.0155 | 50% |
| F–F | 2.637 | 2 | 0.0058 | 0.0061 | 0.0078 | 0.0101 | 0.0140 | 0.0181 | 55% |
| F–F | 2.639 | 2 | 0.0059 | 0.0064 | 0.0082 | 0.0107 | 0.0150 | 0.0194 | 60% |
| F–F | 2.653 | 2 | 0.0060 | 0.0064 | 0.0083 | 0.0108 | 0.0151 | 0.0196 | 67% |
| F–F | 2.654 | 2 | 0.0061 | 0.0065 | 0.0083 | 0.0109 | 0.0153 | 0.0198 | 58% |
| F–F | 2.657 | 2 | 0.0060 | 0.0065 | 0.0084 | 0.0110 | 0.0154 | 0.0200 | 66% |
| F–F | 2.659 | 2 | 0.0061 | 0.0066 | 0.0084 | 0.0111 | 0.0155 | 0.0201 | 59% |
| F–F | 2.663 | 2 | 0.0061 | 0.0066 | 0.0085 | 0.0112 | 0.0157 | 0.0203 | 61% |
| F–F | 2.667 | 2 | 0.0061 | 0.0066 | 0.0085 | 0.0111 | 0.0156 | 0.0202 | 62% |
| F–F | 2.670 | 2 | 0.0054 | 0.0057 | 0.0071 | 0.0091 | 0.0126 | 0.0163 | 49% |
| F–F | 2.676 | 2 | 0.0060 | 0.0065 | 0.0083 | 0.0109 | 0.0152 | 0.0198 | 57% |
| F–F | 2.691 | 2 | 0.0063 | 0.0068 | 0.0088 | 0.0116 | 0.0163 | 0.0212 | 57% |
| F–F | 2.698 | 2 | 0.0063 | 0.0067 | 0.0087 | 0.0115 | 0.0161 | 0.0210 | 56% |
| F–F | 2.712 | 2 | 0.0064 | 0.0069 | 0.0091 | 0.0121 | 0.0170 | 0.0221 | 62% |
| F–F | 2.739 | 2 | 0.0062 | 0.0068 | 0.0089 | 0.0117 | 0.0165 | 0.0214 | 56% |
| F–F | 2.746 | 2 | 0.0057 | 0.0062 | 0.0080 | 0.0105 | 0.0147 | 0.0190 | 43% |
| F–F | 2.755 | 2 | 0.0057 | 0.0062 | 0.0079 | 0.0102 | 0.0142 | 0.0184 | 45% |
| F–F | 2.765 | 2 | 0.0063 | 0.0070 | 0.0093 | 0.0123 | 0.0173 | 0.0226 | 54% |
| F–F | 2.821 | 2 | 0.0069 | 0.0082 | 0.0116 | 0.0158 | 0.0226 | 0.0296 | 38% |
| F–F | 2.889 | 2 | 0.0073 | 0.0088 | 0.0128 | 0.0177 | 0.0254 | 0.0333 | 35% |
| F–F | 2.919 | 2 | 0.0075 | 0.0090 | 0.0130 | 0.0179 | 0.0257 | 0.0337 | 29% |
| F–F | 2.968 | 2 | 0.0077 | 0.0094 | 0.0138 | 0.0191 | 0.0276 | 0.0362 | 33% |
| F–F | 2.971 | 2 | 0.0078 | 0.0093 | 0.0135 | 0.0187 | 0.0269 | 0.0353 | 29% |
| F–F | 2.983 | 2 | 0.0076 | 0.0094 | 0.0139 | 0.0193 | 0.0278 | 0.0366 | 30% |
| F–F | 2.983 | 2 | 0.0078 | 0.0095 | 0.0141 | 0.0195 | 0.0281 | 0.0369 | 33% |
| F–F | 3.003 | 2 | 0.0078 | 0.0094 | 0.0138 | 0.0191 | 0.0275 | 0.0361 | 26% |
| F–F | 3.035 | 2 | 0.0078 | 0.0094 | 0.0138 | 0.0190 | 0.0274 | 0.0359 | 24% |
| F–F | 3.037 | 2 | 0.0078 | 0.0097 | 0.0145 | 0.0201 | 0.0290 | 0.0381 | 28% |
| F–F | 3.038 | 2 | 0.0079 | 0.0098 | 0.0147 | 0.0204 | 0.0294 | 0.0387 | 28% |
| F–F | 3.048 | 2 | 0.0078 | 0.0098 | 0.0147 | 0.0204 | 0.0294 | 0.0387 | 26% |
| F–F | 3.119 | 2 | 0.0077 | 0.0094 | 0.0138 | 0.0190 | 0.0274 | 0.0360 | 24% |
| F–F | 3.203 | 2 | 0.0079 | 0.0097 | 0.0143 | 0.0199 | 0.0287 | 0.0377 | 22% |
| F–F | 3.209 | 2 | 0.0080 | 0.0097 | 0.0144 | 0.0199 | 0.0287 | 0.0378 | 25% |
| F–F | 3.243 | 2 | 0.0079 | 0.0095 | 0.0140 | 0.0193 | 0.0279 | 0.0366 | 22% |
| Zn–F | 2.103 | 2 | 0.0047 | 0.0056 | 0.0080 | 0.0110 | 0.0157 | 0.0206 | 59% |
| Zn–F | 2.117 | 2 | 0.0048 | 0.0058 | 0.0085 | 0.0117 | 0.0168 | 0.0221 | 57% |
| Te–F | 3.091 | 2 | 0.0047 | 0.0066 | 0.0104 | 0.0147 | 0.0214 | 0.0282 | 46% |
| Ce–F | 2.267 | 2 | 0.0029 | 0.0029 | 0.0035 | 0.0044 | 0.0059 | 0.0076 | 79% |
| Ce–F | 2.296 | 2 | 0.0031 | 0.0032 | 0.0039 | 0.0049 | 0.0067 | 0.0087 | 78% |
| Ce–F | 2.310 | 2 | 0.0032 | 0.0033 | 0.0041 | 0.0053 | 0.0073 | 0.0095 | 78% |
| Ce–F | 2.320 | 2 | 0.0033 | 0.0034 | 0.0043 | 0.0055 | 0.0076 | 0.0098 | 73% |
| Ce–F | 2.357 | 2 | 0.0033 | 0.0034 | 0.0043 | 0.0056 | 0.0078 | 0.0101 | 63% |
| Ce–F | 2.388 | 2 | 0.0035 | 0.0037 | 0.0048 | 0.0063 | 0.0089 | 0.0115 | 61% |
| Ce–F | 2.404 | 2 | 0.0036 | 0.0038 | 0.0050 | 0.0066 | 0.0093 | 0.0120 | 62% |
| Ce–F | 2.410 | 2 | 0.0036 | 0.0039 | 0.0051 | 0.0067 | 0.0094 | 0.0122 | 61% |
| Ce–F | 2.412 | 2 | 0.0036 | 0.0039 | 0.0051 | 0.0068 | 0.0096 | 0.0125 | 60% |
| Ce–F | 2.413 | 2 | 0.0037 | 0.0040 | 0.0052 | 0.0070 | 0.0098 | 0.0128 | 61% |
| Ce–F | 2.422 | 2 | 0.0038 | 0.0042 | 0.0056 | 0.0074 | 0.0105 | 0.0137 | 61% |
| Ce–F | 2.428 | 2 | 0.0039 | 0.0043 | 0.0058 | 0.0078 | 0.0110 | 0.0143 | 58% |
| Ce–F | 2.431 | 2 | 0.0036 | 0.0040 | 0.0053 | 0.0070 | 0.0099 | 0.0129 | 57% |
| Ce–F | 2.432 | 2 | 0.0037 | 0.0040 | 0.0053 | 0.0070 | 0.0099 | 0.0129 | 55% |
| Ce–F | 2.437 | 2 | 0.0037 | 0.0040 | 0.0053 | 0.0071 | 0.0100 | 0.0131 | 56% |
| Ce–F | 2.440 | 2 | 0.0040 | 0.0044 | 0.0059 | 0.0080 | 0.0113 | 0.0148 | 62% |
| Ce–F | 2.443 | 2 | 0.0038 | 0.0042 | 0.0057 | 0.0076 | 0.0108 | 0.0141 | 56% |
| Ce–F | 2.443 | 2 | 0.0039 | 0.0042 | 0.0057 | 0.0077 | 0.0109 | 0.0142 | 55% |
| Ce–F | 2.443 | 2 | 0.0040 | 0.0044 | 0.0060 | 0.0081 | 0.0115 | 0.0150 | 60% |
| Ce–F | 2.445 | 2 | 0.0038 | 0.0042 | 0.0056 | 0.0075 | 0.0107 | 0.0139 | 57% |
| Ce–F | 2.445 | 2 | 0.0040 | 0.0044 | 0.0060 | 0.0081 | 0.0115 | 0.0151 | 55% |
| Ce–F | 2.445 | 2 | 0.0037 | 0.0041 | 0.0056 | 0.0074 | 0.0105 | 0.0137 | 54% |
| Ce–F | 2.450 | 2 | 0.0038 | 0.0042 | 0.0056 | 0.0075 | 0.0105 | 0.0137 | 57% |
| Ce–F | 2.459 | 2 | 0.0039 | 0.0043 | 0.0059 | 0.0079 | 0.0111 | 0.0146 | 56% |
| Ce–F | 2.465 | 2 | 0.0041 | 0.0046 | 0.0064 | 0.0087 | 0.0124 | 0.0163 | 59% |
| Ce–F | 2.473 | 2 | 0.0042 | 0.0048 | 0.0068 | 0.0092 | 0.0132 | 0.0173 | 47% |
| Ce–F | 2.481 | 2 | 0.0042 | 0.0047 | 0.0067 | 0.0091 | 0.0129 | 0.0169 | 45% |
| Ce–F | 2.483 | 2 | 0.0041 | 0.0047 | 0.0065 | 0.0088 | 0.0126 | 0.0165 | 51% |
| Ce–F | 2.496 | 2 | 0.0043 | 0.0049 | 0.0069 | 0.0095 | 0.0136 | 0.0178 | 49% |
| Ce–F | 2.507 | 2 | 0.0044 | 0.0052 | 0.0074 | 0.0102 | 0.0147 | 0.0193 | 50% |
| Ce–F | 2.529 | 2 | 0.0047 | 0.0055 | 0.0081 | 0.0112 | 0.0162 | 0.0213 | 42% |
| Ce–F | 2.541 | 2 | 0.0047 | 0.0055 | 0.0081 | 0.0112 | 0.0162 | 0.0213 | 39% |
| Zn–Te | 2.587 | 2 | 0.0020 | 0.0023 | 0.0035 | 0.0048 | 0.0070 | 0.0092 | 80% |
| Zn–Te | 2.591 | 2 | 0.0020 | 0.0024 | 0.0035 | 0.0049 | 0.0072 | 0.0094 | 83% |
| Zn–Te | 2.595 | 2 | 0.0021 | 0.0024 | 0.0036 | 0.0051 | 0.0073 | 0.0096 | 82% |
| Zn–Te | 2.601 | 2 | 0.0021 | 0.0024 | 0.0037 | 0.0052 | 0.0075 | 0.0098 | 79% |
| Zn–Te | 2.615 | 2 | 0.0022 | 0.0026 | 0.0039 | 0.0055 | 0.0080 | 0.0105 | 79% |
| Zn–Te | 2.617 | 2 | 0.0021 | 0.0026 | 0.0040 | 0.0056 | 0.0081 | 0.0106 | 84% |
| Zn–Te | 2.622 | 2 | 0.0021 | 0.0026 | 0.0039 | 0.0056 | 0.0081 | 0.0106 | 78% |
| Zn–Te | 2.626 | 2 | 0.0022 | 0.0027 | 0.0041 | 0.0058 | 0.0084 | 0.0111 | 77% |
| Zn–Te | 2.627 | 2 | 0.0022 | 0.0027 | 0.0041 | 0.0058 | 0.0085 | 0.0112 | 78% |
| Zn–Te | 2.631 | 2 | 0.0022 | 0.0027 | 0.0042 | 0.0060 | 0.0087 | 0.0115 | 77% |
| Zn–Te | 2.632 | 2 | 0.0022 | 0.0028 | 0.0043 | 0.0061 | 0.0089 | 0.0117 | 78% |
| Zn–Te | 2.633 | 2 | 0.0023 | 0.0027 | 0.0042 | 0.0060 | 0.0087 | 0.0115 | 80% |
| Zn–Te | 2.634 | 2 | 0.0023 | 0.0028 | 0.0043 | 0.0061 | 0.0089 | 0.0117 | 80% |
| Zn–Te | 2.643 | 2 | 0.0022 | 0.0028 | 0.0043 | 0.0061 | 0.0089 | 0.0117 | 76% |
| Zn–Te | 2.646 | 2 | 0.0023 | 0.0029 | 0.0046 | 0.0066 | 0.0096 | 0.0127 | 87% |
| Zn–Te | 2.651 | 2 | 0.0024 | 0.0030 | 0.0047 | 0.0067 | 0.0098 | 0.0129 | 83% |
| Zn–Te | 2.655 | 2 | 0.0024 | 0.0030 | 0.0048 | 0.0068 | 0.0100 | 0.0132 | 84% |
| Zn–Te | 2.656 | 2 | 0.0024 | 0.0030 | 0.0048 | 0.0068 | 0.0099 | 0.0131 | 78% |
| Zn–Te | 2.699 | 2 | 0.0026 | 0.0036 | 0.0058 | 0.0084 | 0.0123 | 0.0163 | 73% |
| Zn–Te | 2.710 | 2 | 0.0026 | 0.0034 | 0.0056 | 0.0081 | 0.0118 | 0.0156 | 72% |
| Zn–Te | 2.718 | 2 | 0.0027 | 0.0037 | 0.0061 | 0.0088 | 0.0129 | 0.0171 | 68% |
| Zn–Te | 2.773 | 2 | 0.0032 | 0.0050 | 0.0087 | 0.0126 | 0.0186 | 0.0247 | 61% |
| Te–Te | 2.742 | 2 | 0.0014 | 0.0016 | 0.0024 | 0.0033 | 0.0048 | 0.0064 | 88% |
| Te–Te | 2.776 | 2 | 0.0015 | 0.0018 | 0.0027 | 0.0038 | 0.0056 | 0.0074 | 84% |

Where a shell is narrow, a measurement sees its thermal σ² and the static variance of its lengths added together. By kind, and split at any gap of over 0.2 Å, these are:

| Pair | Contacts in the primitive cell | Mean length (Å) | Static variance (Å²) | Thermal σ² at 20 K (Å²) | At 300 K | Range of lengths (Å) | Range of σ² at 300 K |
| --- | --- | --- | --- | --- | --- | --- | --- |
| F–F | 72 | 2.834 | 0.0374 | 0.0067 | 0.0145 | 2.592 to 3.243 | 0.0088 to 0.0204 |
| Zn–F | 4 | 2.110 | 0.0000 | 0.0048 | 0.0113 | 2.103 to 2.117 | 0.0110 to 0.0117 |
| Te–F | 2 | 3.091 | 0.0000 | 0.0047 | 0.0147 | 3.091 to 3.091 | 0.0147 to 0.0147 |
| Ce–F | 64 | 2.429 | 0.0039 | 0.0038 | 0.0076 | 2.267 to 2.541 | 0.0044 to 0.0112 |
| Zn–Te | 44 | 2.644 | 0.0020 | 0.0023 | 0.0065 | 2.587 to 2.773 | 0.0048 to 0.0126 |
| Te–Te | 4 | 2.759 | 0.0003 | 0.0014 | 0.0036 | 2.742 to 2.776 | 0.0033 to 0.0038 |

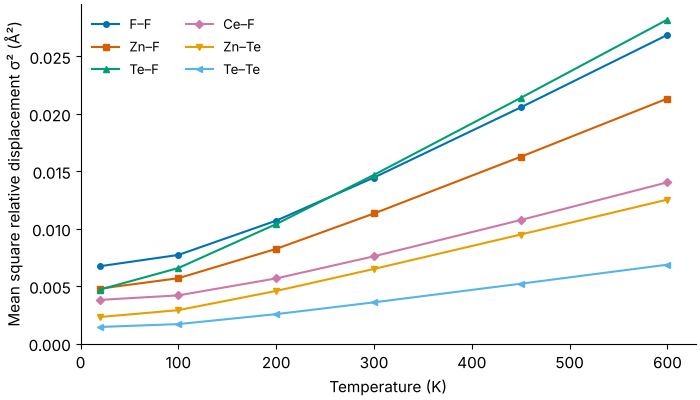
The mean σ² of each kind of near contact in S1. A stiff bond has a small value that rises slowly.

### Pair distribution

Every pair within 13.5 Å adds a Gaussian of variance σ² at its distance. With ρᵢⱼ(r) the pairs of two elements per Å and per atom, each counted from both of its atoms, ρ the atoms per Å³ and w an element's weight, G(r) = Σ wᵢ·wⱼ·ρᵢⱼ(r)/(⟨w⟩²·r) − 4πr·ρ. Here ρ = 1/21.590. For X-rays w is taken as the atomic number, and for neutrons it is the natural element's scattering length in pymatgen's table. At 300 K, in 1/Å²:

| r (Å) | X-rays | neutrons |
| --- | --- | --- |
| 1.20 | −0.70 | −0.70 |
| 1.30 | −0.76 | −0.76 |
| 1.40 | −0.81 | −0.81 |
| 1.50 | −0.87 | −0.87 |
| 1.60 | −0.93 | −0.93 |
| 1.70 | −0.99 | −0.99 |
| 1.80 | −1.05 | −1.04 |
| 1.90 | −1.10 | −1.07 |
| 2.00 | −1.12 | −1.01 |
| 2.10 | −1.15 | −0.96 |
| 2.20 | −1.03 | −0.78 |
| 2.30 | −0.41 | 0.20 |
| 2.40 | 0.38 | 1.53 |
| 2.50 | 1.11 | 2.11 |
| 2.60 | 2.97 | 3.31 |
| 2.70 | 2.11 | 2.55 |
| 2.80 | −0.08 | 0.48 |
| 2.90 | −1.40 | −0.62 |
| 3.00 | −1.62 | −0.83 |
| 3.10 | −1.64 | −0.97 |
| 3.20 | −1.42 | −1.09 |
| 3.30 | −1.00 | −1.01 |
| 3.40 | −0.87 | −0.79 |
| 3.50 | −0.88 | −0.51 |
| 3.60 | −0.65 | −0.28 |
| 3.70 | 0.25 | −0.03 |
| 3.80 | 0.02 | −0.13 |
| 3.90 | −0.24 | −0.28 |
| 4.00 | 1.42 | 0.04 |
| 4.10 | 3.04 | 0.47 |
| 4.20 | 1.88 | 0.51 |
| 4.30 | 1.30 | 1.02 |
| 4.40 | 1.11 | 1.54 |
| 4.50 | 0.69 | 1.42 |
| 4.60 | 0.22 | 0.87 |
| 4.70 | −0.19 | 0.21 |
| 4.80 | −0.42 | −0.38 |
| 4.90 | −0.39 | −0.64 |
| 5.00 | −0.19 | −0.56 |
| 5.10 | −0.05 | −0.46 |
| 5.20 | 0.05 | −0.42 |
| 5.30 | −0.05 | −0.43 |
| 5.40 | −0.48 | −0.63 |
| 5.50 | −0.94 | −0.84 |
| 5.60 | −1.09 | −0.73 |
| 5.70 | −0.87 | −0.26 |
| 5.80 | −0.38 | 0.41 |
| 5.90 | 0.09 | 0.79 |
| 6.00 | 0.37 | 0.70 |
| 6.10 | 0.58 | 0.64 |
| 6.20 | 0.71 | 0.83 |
| 6.30 | 0.55 | 0.73 |
| 6.40 | 0.19 | 0.18 |
| 6.50 | 0.03 | −0.25 |
| 6.60 | 0.37 | −0.33 |
| 6.70 | 0.17 | −0.37 |
| 6.80 | −0.98 | −0.63 |
| 6.90 | −1.50 | −0.88 |
| 7.00 | −1.33 | −0.94 |
| 7.10 | −0.70 | −0.62 |
| 7.20 | 0.26 | −0.02 |
| 7.30 | 0.73 | 0.34 |
| 7.40 | 0.61 | 0.32 |
| 7.50 | 0.22 | 0.25 |
| 7.60 | −0.31 | 0.19 |
| 7.70 | −0.58 | 0.11 |
| 7.80 | −0.70 | −0.08 |
| 7.90 | −0.72 | −0.21 |
| 8.00 | −0.38 | −0.07 |

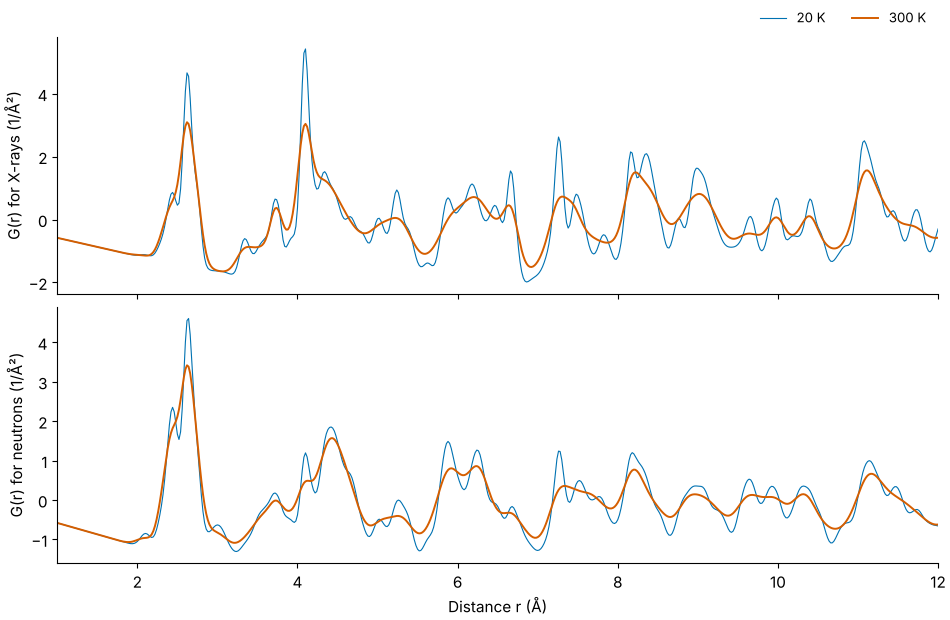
The reduced pair distribution function of S1 at 20 and 300 K, weighted for X-rays and for neutrons. The peaks' widths come from harmonic vibration alone, with no instrument's blur.

### Kinetic energies and isotopes

An atom's kinetic energy K is half of its share of every mode's energy, and its mean force constant is its mass times its mean square angular frequency. K exceeds the classical 3kT/2 by an amount that, when hot, goes as the force constant over the mass, so among one element's sites the stiffest draws the heavy isotopes most. Modes too soft to count elsewhere are given their classical energy here. For a nominal isotope one unit heavier than the element's mean mass m, whether or not it has one, ln β = (K/kT − 3/2)/(m + 1), to first order in the mass. For the first site below at 300 K that is (44.465/25.852 − 1.5)/(19.00 + 1) = 11.00×10⁻³. Between two phases at equilibrium the difference of their 1000 ln β is the vibrational part of the fractionation, per thousand. In the heaviest elements the nucleus's size matters more.

| Element | Atoms | Nearest neighbour (Å) | K at 20 K (meV) | K at 300 K | K at 600 K | Force constant (N/m) | 1000 ln β at 300 K | At 600 K |
| --- | --- | --- | --- | --- | --- | --- | --- | --- |
| F | 2 | 2.422 | 25.198 | 44.465 | 80.479 | 89 | 11.00 | 2.83 |
| F | 2 | 2.267 | 25.741 | 45.063 | 80.806 | 99 | 12.16 | 3.14 |
| F | 2 | 2.413 | 24.760 | 44.258 | 80.369 | 85 | 10.60 | 2.72 |
| F | 2 | 2.428 | 25.469 | 44.586 | 80.542 | 91 | 11.23 | 2.89 |
| F | 2 | 2.412 | 25.805 | 44.764 | 80.637 | 94 | 11.58 | 2.98 |
| F | 2 | 2.404 | 25.651 | 44.698 | 80.602 | 93 | 11.45 | 2.95 |
| F | 2 | 2.410 | 25.164 | 44.427 | 80.457 | 88 | 10.93 | 2.81 |
| F | 2 | 2.117 | 22.526 | 43.443 | 79.946 | 73 | 9.02 | 2.31 |
| F | 2 | 2.357 | 24.966 | 44.390 | 80.441 | 88 | 10.85 | 2.79 |
| F | 2 | 2.103 | 22.163 | 43.297 | 79.869 | 70 | 8.74 | 2.24 |
| F | 2 | 2.310 | 24.044 | 44.302 | 80.402 | 87 | 10.69 | 2.75 |
| F | 2 | 2.388 | 24.427 | 44.159 | 80.319 | 84 | 10.41 | 2.67 |
| Zn | 2 | 2.117 | 13.475 | 40.589 | 78.471 | 95 | 1.06 | 0.27 |
| Zn | 2 | 2.103 | 13.622 | 40.620 | 78.487 | 97 | 1.07 | 0.27 |
| Zn | 2 | 2.587 | 13.569 | 40.592 | 78.472 | 95 | 1.06 | 0.27 |
| Zn | 2 | 2.615 | 12.839 | 40.403 | 78.376 | 85 | 0.95 | 0.24 |
| Zn | 2 | 2.633 | 12.900 | 40.415 | 78.382 | 86 | 0.95 | 0.24 |
| Zn | 2 | 2.617 | 11.974 | 40.264 | 78.306 | 78 | 0.87 | 0.22 |
| Te | 2 | 2.617 | 10.554 | 39.982 | 78.163 | 123 | 0.36 | 0.09 |
| Te | 2 | 2.622 | 10.612 | 39.934 | 78.138 | 118 | 0.35 | 0.09 |
| Te | 2 | 2.646 | 9.981 | 39.827 | 78.084 | 107 | 0.32 | 0.08 |
| Te | 2 | 2.601 | 10.155 | 39.862 | 78.102 | 111 | 0.33 | 0.08 |
| Te | 2 | 2.627 | 10.401 | 39.920 | 78.132 | 117 | 0.34 | 0.09 |
| Te | 2 | 2.634 | 10.126 | 39.838 | 78.090 | 108 | 0.32 | 0.08 |
| Te | 2 | 2.587 | 10.962 | 40.038 | 78.191 | 129 | 0.38 | 0.10 |
| Te | 2 | 2.591 | 10.486 | 39.918 | 78.130 | 116 | 0.34 | 0.09 |
| Ce | 2 | 2.357 | 13.155 | 40.737 | 78.553 | 223 | 0.54 | 0.14 |
| Ce | 2 | 2.296 | 13.198 | 40.730 | 78.550 | 222 | 0.54 | 0.14 |
| Ce | 2 | 2.310 | 12.992 | 40.702 | 78.535 | 219 | 0.53 | 0.13 |
| Ce | 2 | 2.267 | 13.317 | 40.736 | 78.553 | 223 | 0.54 | 0.14 |

## Limits

The motion is harmonic, so the peaks are symmetric. These values have no error bar of their own. The potential has no spins, so magnetic order, its heat capacity and its coupling to the lattice are left out. No separate long-range electric term is added to the phonons, so the splitting of longitudinal from transverse optical modes is missing at Γ and rough near it. A shell ends at the widest gap in its distances that begins within 1.35 times the shortest. For loose contacts a small change of structure can move that end far, so their counts and means can't be compared between polymorphs. The F–F contacts stop at 3.243 Å, and the next is at 3.465 Å. The Te–F contacts stop at 3.091 Å, and the next is at 3.254 Å.
